# Charges and bonding: Lu6GeAu, polymorph F1

Lu6GeAu is treated as an alloy, with no charges.

Values are for ordering F1-1 (Pmc21) alone. It stands for 87% of this polymorph's weight at 300 K, which includes any orderings that have no DFT of their own.

Bader's analysis divides space at the surfaces across which the electron density has no gradient, so that each nucleus has a basin. The basins were found in the density of all electrons, rebuilt from the projector-augmented waves, with the weights of Yu and Trinkle in critic2. The smooth valence density was then added up in them, since a grid can't resolve the cusps at the nuclei.

The cell has 32 atoms, and these vectors in Å, which fix the axes x, y and z and all fractional coordinates: a₁ = (0.0000, 0.0000, 7.1931); a₂ = (9.1618, 0.0000, 0.0000); a₃ = (0.0000, 12.4681, 0.0000). The density is that of r²SCAN+rVV10 in VASP at 600 eV, on a 5×4×3 mesh of k-points, and is tabulated on a grid of 120×160×216 points.

```
       N       E                     dE             d eps       ncg     rms          rms(c)
DAV:   1    -0.116350168546E+04   -0.11635E+04   -0.16420E+01 22520   0.365E+01    0.823E+00
DAV:   2    -0.116300683767E+04    0.49485E+00   -0.10037E+01 24640   0.150E+01    0.406E+00
DAV:   3    -0.116264460319E+04    0.36223E+00   -0.18566E+00 21216   0.116E+01    0.524E+00
DAV:   4    -0.116274938030E+04   -0.10478E+00   -0.69219E-01 19800   0.760E+00    0.380E+00
DAV:   5    -0.116278018415E+04   -0.30804E-01   -0.34365E-01 17168   0.110E+01    0.165E+00
DAV:   6    -0.116278881779E+04   -0.86336E-02   -0.49682E-01 23632   0.490E+00    0.823E-01
DAV:   7    -0.116281236927E+04   -0.23551E-01   -0.28913E-01 18864   0.283E+00    0.584E-01
DAV:   8    -0.116282332658E+04   -0.10957E-01   -0.12991E-01 22360   0.177E+00    0.297E-01
DAV:   9    -0.116282509620E+04   -0.17696E-02   -0.45593E-02 22448   0.106E+00    0.242E-01
DAV:  10    -0.116282665407E+04   -0.15579E-02   -0.20855E-02 21160   0.856E-01    0.167E-01
DAV:  11    -0.116283008181E+04   -0.34277E-02   -0.16675E-02 22440   0.659E-01    0.883E-02
DAV:  12    -0.116283075814E+04   -0.67633E-03   -0.36204E-03 17544   0.374E-01    0.581E-02
DAV:  13    -0.116283094429E+04   -0.18616E-03   -0.15789E-03 18552   0.286E-01    0.412E-02
DAV:  14    -0.116283125519E+04   -0.31089E-03   -0.13091E-03 17288   0.145E-01    0.406E-02
DAV:  15    -0.116283127138E+04   -0.16190E-04   -0.83869E-04 17552   0.152E-01    0.323E-02
DAV:  16    -0.116283132419E+04   -0.52809E-04   -0.47793E-04 13920   0.106E-01    0.250E-02
DAV:  17    -0.116283134028E+04   -0.16098E-04   -0.14696E-04 12432   0.584E-02    0.200E-02
DAV:  18    -0.116283136148E+04   -0.21193E-04   -0.25520E-05  9936   0.503E-02    0.188E-02
DAV:  19    -0.116283134837E+04    0.13102E-04   -0.44249E-05 10928   0.955E-02    0.171E-02
DAV:  20    -0.116283137306E+04   -0.24685E-04   -0.11478E-05  8952   0.187E-01    0.968E-03
DAV:  21    -0.116283137457E+04   -0.15160E-05   -0.44745E-05 10952   0.710E-02
   1 F= -.11628314E+04 E0= -.11627563E+04  d E =-.150133E+00
```

This is critic2's table, with the atoms in order of atomic number. Volumes are in bohr³, each of 0.14818 Å³. The last column has the valence electrons in each basin, and the columns cp, ncp and mult, which label the sites, aren't used. Nor are Pop and Lap, the sums of the whole density and its Laplacian, which the cusps spoil.

```
* Integrated atomic properties
# Integrable properties 1 to 4
# Id   cp   ncp   Name  Z   mult     Volume            Pop             Lap          electrons
  1    1    1      Ge   32  --   2.16154326E+02  4.35629037E+01 -8.66404253E-01  1.64112053E+01
  2    2    2      Ge   32  --   2.16372319E+02  3.67384139E+01  1.72767843E-01  1.63788721E+01
  3    3    1      Ge   32  --   2.16154326E+02  4.35629037E+01 -8.66404253E-01  1.64112053E+01
  4    4    2      Ge   32  --   2.16372319E+02  3.67384139E+01  1.72767842E-01  1.63788721E+01
  5    5    3      Lu   71  --   1.51512169E+02  6.73094621E+01 -5.35888026E-01  2.41621252E+01
  6    6    4      Lu   71  --   1.54588931E+02  7.00128817E+01  5.35854902E-01  2.41441492E+01
  7    7    3      Lu   71  --   1.51512169E+02  6.73094621E+01 -5.35888026E-01  2.41621252E+01
  8    8    4      Lu   71  --   1.54588931E+02  7.00128817E+01  5.35854903E-01  2.41441492E+01
  9    9    5      Lu   71  --   1.53122153E+02  6.80620435E+01  5.59547112E-01  2.41657666E+01
  10   10   6      Lu   71  --   1.50848764E+02  6.92206951E+01 -2.70012173E-01  2.41780843E+01
  11   11   5      Lu   71  --   1.53122153E+02  6.80620435E+01  5.59547085E-01  2.41657666E+01
  12   12   6      Lu   71  --   1.50848764E+02  6.92206951E+01 -2.70012174E-01  2.41780843E+01
  13   13   7      Lu   71  --   1.51993564E+02  6.97872079E+01 -3.11056650E-01  2.40101003E+01
  14   14   8      Lu   71  --   1.50773374E+02  6.95475566E+01  5.66587327E-02  2.42416605E+01
  15   15   8      Lu   71  --   1.50773374E+02  6.95475566E+01  5.66587324E-02  2.42416605E+01
  16   16   7      Lu   71  --   1.51993564E+02  6.97872079E+01 -3.11056650E-01  2.40101003E+01
  17   17   7      Lu   71  --   1.51993564E+02  6.97872079E+01 -3.11056651E-01  2.40101003E+01
  18   18   8      Lu   71  --   1.50773374E+02  6.95475566E+01  5.66587328E-02  2.42416605E+01
  19   19   8      Lu   71  --   1.50773374E+02  6.95475566E+01  5.66587320E-02  2.42416605E+01
  20   20   7      Lu   71  --   1.51993564E+02  6.97872079E+01 -3.11056651E-01  2.40101003E+01
  21   21   3      Lu   71  --   1.51512169E+02  6.73094621E+01 -5.35888027E-01  2.41621252E+01
  22   22   4      Lu   71  --   1.54588931E+02  7.00128817E+01  5.35854902E-01  2.41441492E+01
  23   23   3      Lu   71  --   1.51512169E+02  6.73094621E+01 -5.35888027E-01  2.41621252E+01
  24   24   4      Lu   71  --   1.54588931E+02  7.00128817E+01  5.35854903E-01  2.41441492E+01
  25   25   9      Lu   71  --   1.56757606E+02  6.87121140E+01  3.76722578E-01  2.40619443E+01
  26   26   10     Lu   71  --   1.54517292E+02  6.69642819E+01  1.42231957E+00  2.40462339E+01
  27   27   9      Lu   71  --   1.56757606E+02  6.87121140E+01  3.76722578E-01  2.40619443E+01
  28   28   10     Lu   71  --   1.54517292E+02  6.69642819E+01  1.42231957E+00  2.40462339E+01
  29   29   11     Au   79  --   2.55068366E+02  7.82418223E+01  1.43193926E-01  2.18624534E+01
  30   30   12     Au   79  --   2.51861647E+02  1.08117855E+02 -1.02927252E+00  2.17793731E+01
  31   31   11     Au   79  --   2.55068366E+02  7.82418223E+01  1.43193925E-01  2.18624534E+01
  32   32   12     Au   79  --   2.51861647E+02  1.08117855E+02 -1.02927249E+00  2.17793731E+01
------------------------------------------------------------------------------------------------
  Sum                            5.54487710E+03  2.18586869E+03 -2.49088972E-10  7.32000006E+02
```

critic2 took 10.2 s, reading the grids included, with 16 threads (AMD EPYC).

The basins hold 732.000 of the cell's 732 valence electrons, and fill 821.67 of its 821.67 Å³. An atom's charge is the valence count that the calculation gives it, less the electrons N in its basin. Its radius is that of a sphere of the basin's volume.

| Site | Atoms | Fractional position | Valence | N | Charge (e) | Volume (Å³) | Radius (Å) |
| --- | --- | --- | --- | --- | --- | --- | --- |
| Lu1 | 4 | 0.590 0.698 0.285 | 25 | 24.162 | +0.838 | 22.45 | 1.75 |
| Lu2 | 4 | 0.549 0.305 0.797 | 25 | 24.144 | +0.856 | 22.91 | 1.76 |
| Lu3 | 2 | 0.204 0.500 0.950 | 25 | 24.166 | +0.834 | 22.69 | 1.76 |
| Lu4 | 2 | 0.745 0.000 0.168 | 25 | 24.178 | +0.822 | 22.35 | 1.75 |
| Lu5 | 4 | 0.467 0.192 0.533 | 25 | 24.010 | +0.990 | 22.52 | 1.75 |
| Lu6 | 4 | 0.406 0.798 0.046 | 25 | 24.242 | +0.758 | 22.34 | 1.75 |
| Lu7 | 2 | 0.798 0.000 0.702 | 25 | 24.062 | +0.938 | 23.23 | 1.77 |
| Lu8 | 2 | 0.747 0.500 0.581 | 25 | 24.046 | +0.954 | 22.90 | 1.76 |
| Ge1 | 2 | 0.359 0.500 0.167 | 14 | 16.411 | -2.411 | 32.03 | 1.97 |
| Ge2 | 2 | 0.610 0.000 0.913 | 14 | 16.379 | -2.379 | 32.06 | 1.97 |
| Au1 | 2 | 0.680 0.000 0.392 | 19 | 21.863 | -2.863 | 37.80 | 2.08 |
| Au2 | 2 | 0.366 0.500 0.638 | 19 | 21.779 | -2.779 | 37.32 | 2.07 |

For an error bar the charges were found again in r²SCAN with lighter settings: 500 eV, a 3×3×2 mesh, a grid of 100×128×180 points and no rVV10.

```
* Integrated atomic properties
# Integrable properties 1 to 4
# Id   cp   ncp   Name  Z   mult     Volume            Pop             Lap          electrons
  1    1    1      Ge   32  --   2.16186951E+02  5.05343718E+01  2.97848780E-01  1.64124058E+01
  2    2    2      Ge   32  --   2.16314175E+02  3.65055876E+01 -5.72538327E-01  1.63783893E+01
  3    3    1      Ge   32  --   2.16186951E+02  5.05343718E+01  2.97848781E-01  1.64124058E+01
  4    4    2      Ge   32  --   2.16314175E+02  3.65055876E+01 -5.72538327E-01  1.63783893E+01
  5    5    3      Lu   71  --   1.51322501E+02  6.82570645E+01  8.80686104E-01  2.41589851E+01
  6    6    4      Lu   71  --   1.54414099E+02  6.96350998E+01 -7.73018194E-01  2.41402203E+01
  7    7    3      Lu   71  --   1.51322501E+02  6.82570645E+01  8.80686103E-01  2.41589851E+01
  8    8    4      Lu   71  --   1.54414099E+02  6.96350998E+01 -7.73018194E-01  2.41402203E+01
  9    9    5      Lu   71  --   1.53547299E+02  7.13242962E+01  1.68472558E-01  2.41725740E+01
  10   10   6      Lu   71  --   1.51035437E+02  6.86375761E+01  9.31205847E-01  2.41828276E+01
  11   11   5      Lu   71  --   1.53547299E+02  7.13242962E+01  1.68472560E-01  2.41725740E+01
  12   12   6      Lu   71  --   1.51035437E+02  6.86375761E+01  9.31205846E-01  2.41828276E+01
  13   13   7      Lu   71  --   1.51887670E+02  6.59999208E+01  9.28340219E-05  2.40078582E+01
  14   14   8      Lu   71  --   1.50623444E+02  6.69131339E+01  2.56686505E-01  2.42384880E+01
  15   15   8      Lu   71  --   1.50623444E+02  6.69131339E+01  2.56686505E-01  2.42384880E+01
  16   16   7      Lu   71  --   1.51887670E+02  6.59999208E+01  9.28341026E-05  2.40078582E+01
  17   17   7      Lu   71  --   1.51887670E+02  6.59999208E+01  9.28341645E-05  2.40078582E+01
  18   18   8      Lu   71  --   1.50623444E+02  6.69131339E+01  2.56686505E-01  2.42384880E+01
  19   19   8      Lu   71  --   1.50623444E+02  6.69131339E+01  2.56686505E-01  2.42384880E+01
  20   20   7      Lu   71  --   1.51887670E+02  6.59999208E+01  9.28340557E-05  2.40078582E+01
  21   21   3      Lu   71  --   1.51322501E+02  6.82570645E+01  8.80686104E-01  2.41589851E+01
  22   22   4      Lu   71  --   1.54414099E+02  6.96350998E+01 -7.73018194E-01  2.41402203E+01
  23   23   3      Lu   71  --   1.51322501E+02  6.82570645E+01  8.80686103E-01  2.41589851E+01
  24   24   4      Lu   71  --   1.54414099E+02  6.96350998E+01 -7.73018194E-01  2.41402203E+01
  25   25   9      Lu   71  --   1.57514356E+02  7.21752293E+01  8.07159604E-01  2.40721718E+01
  26   26   10     Lu   71  --   1.54841822E+02  6.63360046E+01  2.96104087E-02  2.40511902E+01
  27   27   9      Lu   71  --   1.57514356E+02  7.21752293E+01  8.07159604E-01  2.40721718E+01
  28   28   10     Lu   71  --   1.54841822E+02  6.63360046E+01  2.96104087E-02  2.40511902E+01
  29   29   11     Au   79  --   2.54979883E+02  8.12962367E+01 -2.04883957E+00  2.18632073E+01
  30   30   12     Au   79  --   2.51523199E+02  8.18947867E+01 -3.41813799E-01  2.17761302E+01
  31   31   11     Au   79  --   2.54979883E+02  8.12962367E+01 -2.04883957E+00  2.18632073E+01
  32   32   12     Au   79  --   2.51523199E+02  8.18947867E+01 -3.41813800E-01  2.17761302E+01
------------------------------------------------------------------------------------------------
  Sum                            5.54487710E+03  2.14062905E+03 -6.36943831E-11  7.31999999E+02
```

critic2 took 7.8 s, reading the grids included, with 16 threads (AMD EPYC).

The error bar is the size of the change in each element's mean. It covers the settings, but neither the functional nor the choice of how to divide space.

| Element | First run (e) | Lighter settings (e) | ± |
| --- | --- | --- | --- |
| Lu | +0.869 | +0.869 | 0.000 |
| Ge | -2.395 | -2.395 | 0.000 |
| Au | -2.821 | -2.820 | 0.001 |

Hirshfeld's rule divides space otherwise. It shares the density at each point among the atoms in proportion to their free, neutral densities, and usually gives smaller charges. Here it was applied to the smooth valence density of the first run.

```
* Integrated atomic properties
# Integrable properties 1 to 4
# Id   cp   ncp   Name  Z   mult     Volume            Pop             Lap          electrons
  1    1    1      Ge   32  --   1.27578931E+02  4.14400921E+01 -1.20346794E+00  1.42844409E+01
  2    2    2      Ge   32  --   1.27897644E+02  3.46400413E+01 -1.09972414E+00  1.42767254E+01
  3    3    1      Ge   32  --   1.27578931E+02  4.14400921E+01 -1.20346794E+00  1.42844409E+01
  4    4    2      Ge   32  --   1.27897644E+02  3.46400413E+01 -1.09972414E+00  1.42767254E+01
  5    5    3      Lu   71  --   1.84530173E+02  6.81118689E+01  8.46502857E-01  2.49561822E+01
  6    6    4      Lu   71  --   1.87735306E+02  7.07828615E+01  6.28775213E-01  2.49105252E+01
  7    7    3      Lu   71  --   1.84530173E+02  6.81118689E+01  8.46502857E-01  2.49561822E+01
  8    8    4      Lu   71  --   1.87735306E+02  7.07828615E+01  6.28775213E-01  2.49105252E+01
  9    9    5      Lu   71  --   1.88097882E+02  6.88282933E+01  3.61687808E-01  2.49325047E+01
  10   10   6      Lu   71  --   1.83192136E+02  6.99860974E+01  6.43265527E-01  2.49379993E+01
  11   11   5      Lu   71  --   1.88097882E+02  6.88282933E+01  3.61687808E-01  2.49325047E+01
  12   12   6      Lu   71  --   1.83192136E+02  6.99860974E+01  6.43265527E-01  2.49379993E+01
  13   13   7      Lu   71  --   1.93245266E+02  7.07341378E+01  1.06837789E+00  2.49438045E+01
  14   14   8      Lu   71  --   1.79121346E+02  7.02380046E+01  3.76992640E-01  2.49333658E+01
  15   15   8      Lu   71  --   1.79121346E+02  7.02380046E+01  3.76992640E-01  2.49333658E+01
  16   16   7      Lu   71  --   1.93245266E+02  7.07341378E+01  1.06837789E+00  2.49438045E+01
  17   17   7      Lu   71  --   1.93245266E+02  7.07341378E+01  1.06837789E+00  2.49438045E+01
  18   18   8      Lu   71  --   1.79121346E+02  7.02380046E+01  3.76992640E-01  2.49333658E+01
  19   19   8      Lu   71  --   1.79121346E+02  7.02380046E+01  3.76992640E-01  2.49333658E+01
  20   20   7      Lu   71  --   1.93245266E+02  7.07341378E+01  1.06837789E+00  2.49438045E+01
  21   21   3      Lu   71  --   1.84530173E+02  6.81118689E+01  8.46502857E-01  2.49561822E+01
  22   22   4      Lu   71  --   1.87735306E+02  7.07828615E+01  6.28775213E-01  2.49105252E+01
  23   23   3      Lu   71  --   1.84530173E+02  6.81118689E+01  8.46502857E-01  2.49561822E+01
  24   24   4      Lu   71  --   1.87735306E+02  7.07828615E+01  6.28775213E-01  2.49105252E+01
  25   25   9      Lu   71  --   1.98557997E+02  6.95786899E+01  5.97643494E-01  2.49241483E+01
  26   26   10     Lu   71  --   1.93524808E+02  6.78592087E+01  9.99882732E-01  2.49291498E+01
  27   27   9      Lu   71  --   1.98557997E+02  6.95786899E+01  5.97643494E-01  2.49241483E+01
  28   28   10     Lu   71  --   1.93524808E+02  6.78592087E+01  9.99882732E-01  2.49291498E+01
  29   29   11     Au   79  --   1.32121349E+02  7.54581149E+01 -3.04379684E+00  1.91171774E+01
  30   30   12     Au   79  --   1.32203619E+02  1.05410063E+02 -3.09678782E+00  1.91101019E+01
  31   31   11     Au   79  --   1.32121349E+02  7.54581149E+01 -3.04379684E+00  1.91171774E+01
  32   32   12     Au   79  --   1.32203619E+02  1.05410063E+02 -3.09678782E+00  1.91101019E+01
------------------------------------------------------------------------------------------------
  Sum                            5.54487710E+03  2.18586869E+03  1.30702027E-09  7.32000006E+02
```

critic2 took 31.1 s, reading the grids included, with 16 threads (AMD EPYC).

| Element | Valence | Mean N | Hirshfeld charge (e) | Bader charge (e) |
| --- | --- | --- | --- | --- |
| Lu | 25 | 24.934 | +0.066 | +0.869 |
| Ge | 14 | 14.281 | -0.281 | -2.395 |
| Au | 19 | 19.114 | -0.114 | -2.821 |

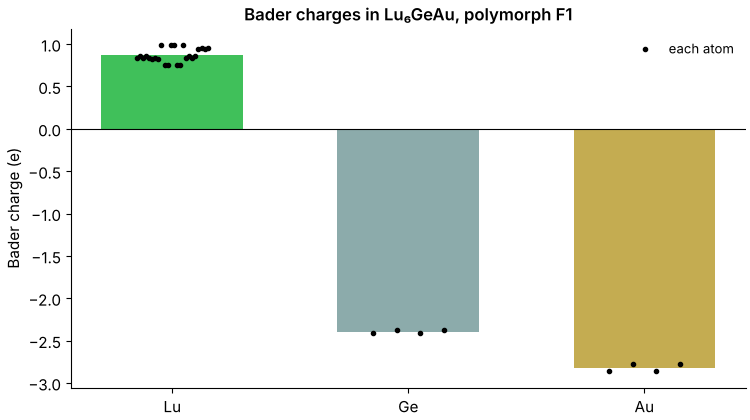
The Bader charge of each atom (dots) and each element's mean (bars).

Neighbours are pairs with no third atom in the sphere that they span, and within 1.2 times either atom's nearest distance, with each distance scaled by the two covalent radii. A contact with under a fifth of the density of the densest one between the same elements is left out, as is one whose line dips twice. Along each pair's straight line the density of all electrons was interpolated, and its least value found. That lies close to the bond critical point of an unbent bond. It is low where closed shells touch, and higher where electrons are shared. Its place divides the distance into two radii.

| Pair | Distance (Å) | In the cell | Least density (e/Å³) | First radius (Å) | Second radius (Å) |
| --- | --- | --- | --- | --- | --- |
| Lu8–Au2 | 2.828 | 2 | 0.280 | 1.30 | 1.53 |
| Lu4–Au1 | 2.833 | 2 | 0.274 | 1.30 | 1.53 |
| Lu1–Au2 | 2.852 | 4 | 0.272 | 1.31 | 1.54 |
| Lu8–Au2 | 2.863 | 2 | 0.259 | 1.32 | 1.55 |
| Lu5–Au1 | 2.865 | 4 | 0.268 | 1.32 | 1.55 |
| Lu5–Au1 | 2.927 | 4 | 0.245 | 1.35 | 1.58 |
| Lu2–Au2 | 2.977 | 4 | 0.230 | 1.37 | 1.61 |
| Lu7–Au1 | 2.983 | 2 | 0.221 | 1.37 | 1.61 |
| Lu1–Au1 | 3.139 | 4 | 0.192 | 1.41 | 1.73 |
| Lu5–Au2 | 3.194 | 4 | 0.175 | 1.44 | 1.76 |
| Lu4–Ge2 | 2.813 | 2 | 0.268 | 1.35 | 1.46 |
| Lu1–Ge1 | 2.865 | 4 | 0.241 | 1.38 | 1.49 |
| Lu6–Ge2 | 2.868 | 4 | 0.236 | 1.38 | 1.49 |
| Lu3–Ge1 | 2.879 | 2 | 0.234 | 1.35 | 1.53 |
| Lu6–Ge2 | 2.888 | 4 | 0.229 | 1.39 | 1.50 |
| Lu2–Ge1 | 2.896 | 4 | 0.232 | 1.36 | 1.53 |
| Lu3–Ge1 | 2.927 | 2 | 0.212 | 1.38 | 1.55 |
| Lu7–Ge2 | 2.960 | 2 | 0.204 | 1.39 | 1.57 |
| Lu6–Ge1 | 3.138 | 4 | 0.175 | 1.44 | 1.69 |
| Lu2–Ge2 | 3.171 | 4 | 0.166 | 1.46 | 1.71 |
| Lu8–Ge1 | 3.244 | 2 | 0.153 | 1.46 | 1.78 |
| Lu4–Ge2 | 3.320 | 2 | 0.143 | 1.49 | 1.83 |
| Lu3–Lu6 | 3.319 | 4 | 0.105 | 1.66 | 1.66 |
| Lu1–Lu4 | 3.327 | 4 | 0.115 | 1.66 | 1.66 |
| Lu2–Lu6 | 3.363 | 4 | 0.097 | 1.68 | 1.68 |
| Lu1–Lu5 | 3.374 | 4 | 0.109 | 1.69 | 1.69 |
| Lu1–Lu6 | 3.388 | 4 | 0.118 | 1.69 | 1.69 |
| Lu2–Lu6 | 3.402 | 4 | 0.117 | 1.70 | 1.70 |
| Lu4–Lu6 | 3.410 | 4 | 0.114 | 1.71 | 1.71 |
| Lu4–Lu6 | 3.447 | 4 | 0.101 | 1.72 | 1.72 |
| Lu1–Lu2 | 3.456 | 4 | 0.102 | 1.76 | 1.69 |
| Lu3–Lu6 | 3.468 | 4 | 0.108 | 1.73 | 1.73 |
| Lu1–Lu7 | 3.479 | 4 | 0.109 | 1.74 | 1.74 |
| Lu1–Lu8 | 3.489 | 4 | 0.099 | 1.74 | 1.74 |
| Lu2–Lu5 | 3.498 | 4 | 0.104 | 1.78 | 1.71 |
| Lu5–Lu5 | 3.514 | 2 | 0.095 | 1.76 | 1.76 |
| Lu5–Lu8 | 3.518 | 4 | 0.098 | 1.76 | 1.76 |
| Lu2–Lu7 | 3.525 | 4 | 0.099 | 1.80 | 1.73 |
| Lu2–Lu8 | 3.537 | 4 | 0.091 | 1.77 | 1.77 |
| Lu5–Lu8 | 3.537 | 4 | 0.108 | 1.77 | 1.77 |
| Lu1–Lu3 | 3.546 | 4 | 0.099 | 1.77 | 1.77 |
| Lu2–Lu4 | 3.573 | 4 | 0.097 | 1.79 | 1.79 |
| Lu2–Lu2 | 3.581 | 2 | 0.088 | 1.79 | 1.79 |
| Lu4–Lu7 | 3.601 | 2 | 0.119 | 1.84 | 1.76 |
| Lu2–Lu3 | 3.608 | 4 | 0.106 | 1.84 | 1.77 |
| Lu1–Lu1 | 3.621 | 2 | 0.105 | 1.81 | 1.81 |
| Lu5–Lu7 | 3.625 | 4 | 0.090 | 1.85 | 1.78 |
| Lu5–Lu7 | 3.630 | 4 | 0.093 | 1.81 | 1.81 |
| Lu1–Lu5 | 3.671 | 4 | 0.094 | 1.84 | 1.84 |
| Lu5–Lu5 | 3.692 | 4 | 0.095 | 1.85 | 1.85 |
| Lu6–Lu6 | 3.701 | 2 | 0.104 | 1.85 | 1.85 |
| Lu6–Lu7 | 3.729 | 4 | 0.114 | 1.94 | 1.79 |
| Lu6–Lu6 | 3.777 | 4 | 0.110 | 1.89 | 1.89 |
| Lu2–Lu3 | 3.790 | 4 | 0.114 | 2.01 | 1.78 |
| Lu3–Lu3 | 3.804 | 2 | 0.108 | 1.90 | 1.90 |
| Lu1–Lu2 | 4.027 | 4 | 0.099 | 1.89 | 2.13 |

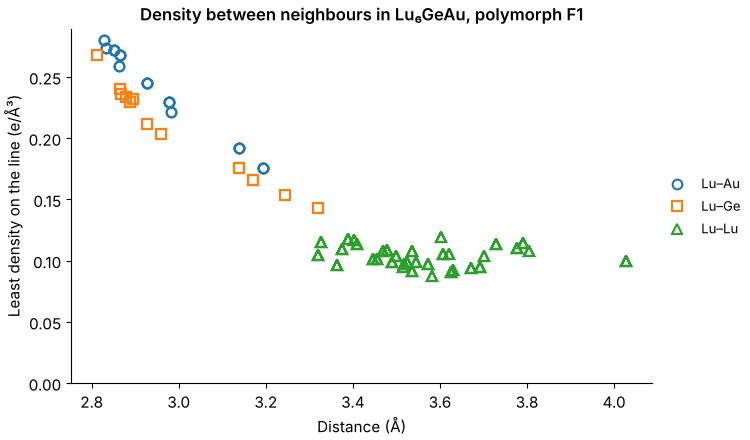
The least electron density on the straight line between each pair of neighbours, against their distance.

This is the density in e/Å³ along the densest contact of each pair of elements, against the share of the way from the first atom to the second.

| Share | Lu–Au, 2.83 Å | Lu–Ge, 2.81 Å | Lu–Lu, 3.60 Å |
| --- | --- | --- | --- |
| 0.15 | 21.6 | 22.1 | 8.66 |
| 0.20 | 7.28 | 7.44 | 2.96 |
| 0.25 | 3.13 | 3.23 | 1.02 |
| 0.30 | 1.36 | 1.42 | 0.383 |
| 0.35 | 0.633 | 0.664 | 0.189 |
| 0.40 | 0.361 | 0.373 | 0.136 |
| 0.45 | 0.282 | 0.278 | 0.122 |
| 0.50 | 0.299 | 0.272 | 0.119 |
| 0.55 | 0.379 | 0.306 | 0.121 |
| 0.60 | 0.549 | 0.374 | 0.133 |
| 0.65 | 0.912 | 0.484 | 0.182 |
| 0.70 | 1.74 | 0.694 | 0.366 |
| 0.75 | 3.74 | 1.3 | 0.978 |
| 0.80 | 8.54 | 3.74 | 2.88 |
| 0.85 | 20.3 | 14.8 | 8.56 |

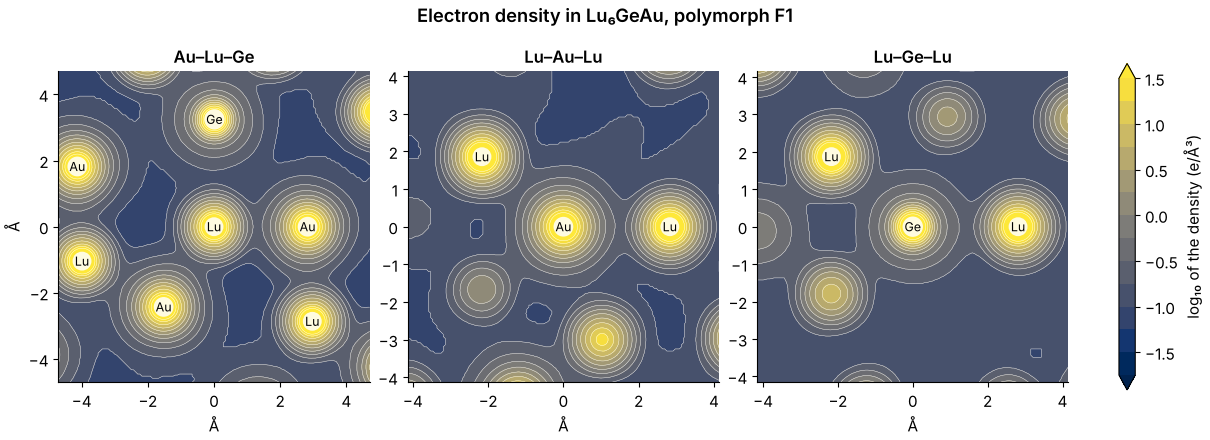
The density of all electrons in planes through Au–Lu–Ge, Lu–Au–Lu and Lu–Ge–Lu, with contours a quarter of a decade apart. Atoms within 0.35 Å of a plane are labelled.

The electron localisation function, ELF, is near 1 where electrons pair, 0.5 in a uniform gas, and near 0 between closed shells. It was found from the smooth valence orbitals on a grid of 48×56×80 points, so it is only qualitative near a nucleus, and means nothing inside the cores. These are its values along the same lines.

| Share | Lu–Au | Lu–Ge | Lu–Lu |
| --- | --- | --- | --- |
| 0.25 | 0.59 | 0.60 | 0.42 |
| 0.30 | 0.44 | 0.46 | 0.20 |
| 0.35 | 0.26 | 0.28 | 0.09 |
| 0.40 | 0.14 | 0.16 | 0.12 |
| 0.45 | 0.14 | 0.17 | 0.24 |
| 0.50 | 0.25 | 0.33 | 0.31 |
| 0.55 | 0.35 | 0.54 | 0.25 |
| 0.60 | 0.37 | 0.59 | 0.12 |
| 0.65 | 0.39 | 0.50 | 0.09 |
| 0.70 | 0.45 | 0.39 | 0.18 |
| 0.75 | 0.55 | 0.31 | 0.41 |

| Pair | Mean ELF where the density is least |
| --- | --- |
| Lu–Au | 0.17 |
| Lu–Ge | 0.21 |
| Lu–Lu | 0.21 |

Its maxima above 0.6 that lie over 0.45 Å from every nucleus mark bonding pairs, lone pairs, or the closed outer shell of an anion or a cation. One this close to a heavy atom can lie inside its core. In a void with almost no density the function is unreliable. This is the highest beside each site.

| Nearest site | ELF | Fractional position | Distance (Å) | Next nearest | Its distance (Å) |
| --- | --- | --- | --- | --- | --- |
| Lu4 | 0.83 | 0.250 0.250 0.875 | 2.35 | Lu1 | 2.36 |
| Lu8 | 0.81 | 0.771 0.750 0.625 | 2.36 | Lu5 | 2.48 |
| Lu1 | 0.73 | 0.479 0.125 0.200 | 2.10 | Lu6 | 2.11 |
| Ge2 | 0.73 | 0.438 0.000 0.950 | 1.33 | Lu4 | 2.02 |
| Lu2 | 0.72 | 0.500 0.375 0.950 | 2.04 | Lu6 | 2.10 |
| Ge1 | 0.72 | 0.542 0.500 0.188 | 1.34 | Lu3 | 2.08 |
| Lu6 | 0.71 | 0.104 0.679 0.038 | 2.08 | Lu3 | 2.09 |
| Lu3 | 0.70 | 0.229 0.500 0.988 | 0.50 | Ge1 | 2.43 |
| Lu7 | 0.70 | 0.312 0.000 0.262 | 0.46 | Ge2 | 2.63 |
| Au1 | 0.63 | 0.208 0.000 0.575 | 0.46 | Lu5 | 2.61 |
| Au2 | 0.63 | 0.354 0.500 0.675 | 0.47 | Lu1 | 2.67 |

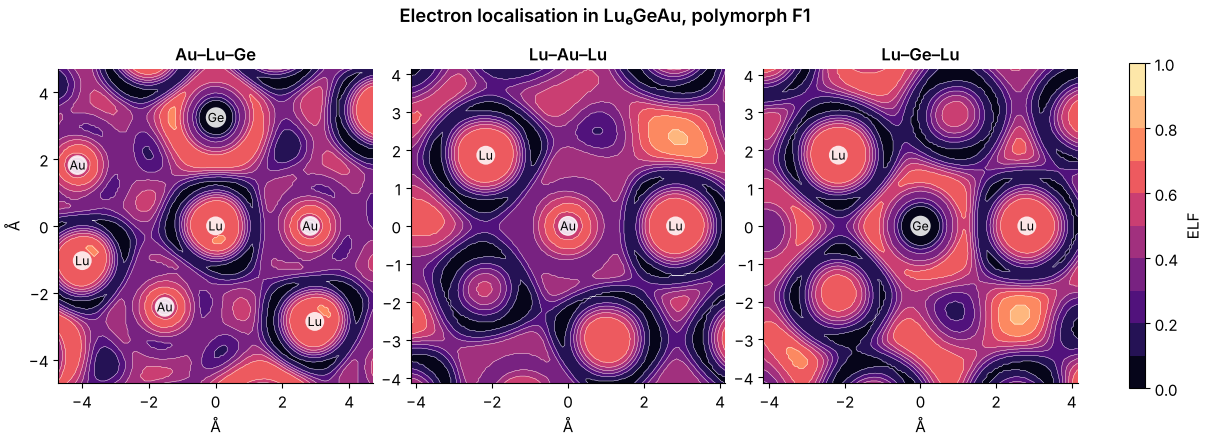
The electron localisation function of the valence electrons in planes through Au–Lu–Ge, Lu–Au–Lu and Lu–Ge–Lu. Atoms within 0.35 Å of a plane are labelled, and values inside their cores mean nothing. Any specks or ragged edges where the density is low are numerical noise.

VASP averages an electron's electrostatic energy in the smooth density over a small sphere round each nucleus. Between atoms of one element, a lower energy tends to bind the core electrons more tightly. It isn't a core level, which also feels exchange and correlation, and the true shape of the atom's own shells inside its sphere. So calculated core levels can split by more or less. These are VASP's values in eV, with the atoms in order of atomic number.

```
 average (electrostatic) potential at core
       1 -35.4677       2 -35.4021       3 -35.4677       4 -35.4021       5 -40.4599
       6 -40.5544       7 -40.4599       8 -40.5544       9 -40.3161      10 -40.3713
      11 -40.3161      12 -40.3713      13 -40.6955      14 -40.2554      15 -40.2554
      16 -40.6955      17 -40.6955      18 -40.2554      19 -40.2554      20 -40.6955
      21 -40.4599      22 -40.5544      23 -40.4599      24 -40.5544      25 -40.5662
      26 -40.6949      27 -40.5662      28 -40.6949      29 -98.1375      30 -98.1489
      31 -98.1375      32 -98.1489
```

| Site | Energy at the core (eV) | Below the element's mean (eV) | Madelung potential of the Bader charges (V) |
| --- | --- | --- | --- |
| Lu1 | -40.460 | -0.03 | -7.79 |
| Lu2 | -40.554 | +0.06 | -6.74 |
| Lu3 | -40.316 | -0.17 | -4.48 |
| Lu4 | -40.371 | -0.12 | -6.95 |
| Lu5 | -40.696 | +0.21 | -9.59 |
| Lu6 | -40.255 | -0.23 | -5.32 |
| Lu7 | -40.566 | +0.08 | -6.60 |
| Lu8 | -40.695 | +0.20 | -9.39 |
| Ge1 | -35.468 | +0.03 | +18.70 |
| Ge2 | -35.402 | -0.03 | +18.15 |
| Au1 | -98.138 | -0.01 | +19.90 |
| Au2 | -98.149 | +0.01 | +18.97 |

The Madelung potentials are Ewald sums over point charges at the other nuclei. A higher one binds electrons more tightly, but it leaves out the atom's own charge and the shapes of its neighbours, so it need not follow small shifts. Their energy, E = ½ Σ qV, is -8.57 eV per atom with the Bader charges.
